# Thermal expansion and heat capacity: Cs7K6Rb7Tl7N9, polymorph S354

The nominal charges in Cs7K6Rb7Tl7N9 are Cs +1, K +1, Rb +1, Tl +1 and N -3.

The phonons here are calculated in the learned interatomic potential that was used for the structure search.

A harmonic crystal doesn't expand. A real one does because its frequencies change with strain, so that straining it can lower the phonons' free energy at the cost of some elastic energy. Two routes are taken. The first expands to first order about the static structure, which gives every direction. The second finds the least of the free energy over several volumes, which also gives the bulk modulus against temperature, but it keeps the static shape of the cell at each volume. Neither includes the change of frequency that the phonons' own amplitudes bring.

## Polymorph S354

The structure (P1, 36 atoms) was taken from DFT and relaxed again in the learned potential, since phonons need a structure at rest in the forces that are used. Its volume went from 46.499 to 45.565 Å³ per atom, a change of −2.0%, and the furthest that an atom moved within the cell was 0.594 Å. The conventional cell is then a = 8.439, b = 9.220 and c = 23.065 Å, with α = 87.6°, β = 90.7° and γ = 66.2°.

The force constants come from moving each of the 36 atoms of the primitive cell by ±0.02 Å along three axes, in a supercell of 1008 atoms whose shortest repeat is 37.2 Å. On a mesh of 12×10×4 wave vectors, which avoids Γ, the frequencies reach 62.05 THz and average 4.81 THz. The lowest is 0.07 THz, so none is imaginary.

The mesh's modes are spread as follows, per atom of the crystal. Each mode is divided among the elements by their shares of its kinetic energy.

| Frequency (THz) | All | N | K | Rb | Cs | Tl |
| --- | --- | --- | --- | --- | --- | --- |
| 0.00 to 2.07 | 1.7019 | 0.0492 | 0.1453 | 0.5564 | 0.5194 | 0.4315 |
| 2.07 to 4.14 | 0.7152 | 0.1576 | 0.3312 | 0.0268 | 0.0479 | 0.1516 |
| 4.14 to 6.21 | 0.3052 | 0.2661 | 0.0231 | 0.0002 | 0.0156 | 0.0002 |
| 6.21 to 8.27 | 0.0833 | 0.0827 | 0.0003 | 0.0000 | 0.0004 | 0.0000 |
| 18.62 to 20.69 | 0.0556 | 0.0555 | 0.0000 | 0.0000 | 0.0000 | 0.0000 |
| 39.30 to 41.37 | 0.0278 | 0.0278 | 0.0000 | 0.0000 | 0.0000 | 0.0000 |
| 49.65 to 51.71 | 0.0278 | 0.0278 | 0.0000 | 0.0000 | 0.0000 | 0.0000 |
| 51.71 to 53.78 | 0.0373 | 0.0373 | 0.0000 | 0.0000 | 0.0000 | 0.0000 |
| 53.78 to 55.85 | 0.0183 | 0.0183 | 0.0000 | 0.0000 | 0.0000 | 0.0000 |
| 59.99 to 62.06 | 0.0278 | 0.0278 | 0.0000 | 0.0000 | 0.0000 | 0.0000 |

### Heat capacity and entropy

With x = hν/kT, a mode adds k·x²eˣ/(eˣ − 1)² to the heat capacity, k[x/(eˣ − 1) − ln(1 − e⁻ˣ)] to the entropy, and hν/2 + kT ln(1 − e⁻ˣ) to the free energy. These are averaged over the mesh, and given per atom. The mean square frequency is 140.28 THz², which corresponds to a Debye temperature of (h/k)·√(5⟨ν²⟩/3) = 734 K.

| T (K) | Free energy (meV) | Energy (meV) | Entropy (k) | Cv (k) | Cv (J/(g K)) |
| --- | --- | --- | --- | --- | --- |
| 0 | 29.86 | 29.86 | 0.0000 | 0.0000 | 0.0000 |
| 30 | 28.84 | 31.54 | 1.0439 | 1.4221 | 0.1282 |
| 40 | 27.74 | 32.91 | 1.4999 | 1.7444 | 0.1573 |
| 50 | 26.27 | 34.52 | 1.9151 | 1.9735 | 0.1779 |
| 75 | 21.16 | 39.18 | 2.7883 | 2.3159 | 0.2088 |
| 100 | 14.38 | 44.38 | 3.4811 | 2.4911 | 0.2246 |
| 125 | 6.25 | 49.86 | 4.0486 | 2.5907 | 0.2336 |
| 150 | −3.00 | 55.52 | 4.5269 | 2.6529 | 0.2392 |
| 200 | −24.24 | 67.12 | 5.3011 | 2.7251 | 0.2457 |
| 250 | −48.45 | 78.96 | 5.9140 | 2.7659 | 0.2494 |
| 300 | −75.05 | 90.93 | 6.4208 | 2.7928 | 0.2518 |
| 350 | −103.67 | 103.01 | 6.8529 | 2.8131 | 0.2536 |
| 400 | −134.03 | 115.17 | 7.2296 | 2.8298 | 0.2551 |
| 450 | −165.91 | 127.40 | 7.5638 | 2.8443 | 0.2564 |
| 500 | −199.16 | 139.68 | 7.8641 | 2.8575 | 0.2576 |
| 600 | −269.25 | 164.40 | 8.3872 | 2.8803 | 0.2597 |
| 700 | −343.49 | 189.31 | 8.8327 | 2.8993 | 0.2614 |
| 800 | −421.31 | 214.36 | 9.2209 | 2.9148 | 0.2628 |
| 900 | −502.28 | 239.54 | 9.5649 | 2.9275 | 0.2639 |
| 1000 | −586.06 | 264.81 | 9.8739 | 2.9378 | 0.2649 |

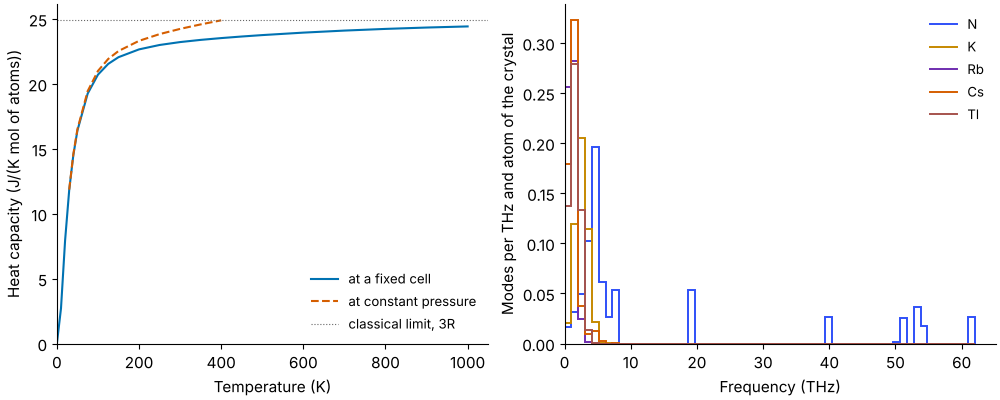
The lattice's heat capacity in S354 (left), and the density of the phonons from which it comes, divided among the elements by their shares of each mode's kinetic energy (right). The curve at constant pressure ends before the strain from warming passes 1.7% in the mean or 3% in one direction.

### Stiffness

The cell was strained by ±0.6% in each of the six Voigt directions, with shears as engineering strains, and its atoms were relaxed each time. x, y and z are the Cartesian axes in which the conventional cell's unit vectors are a = (1.000, 0.002, −0.008), b = (0.401, 0.916, 0.008), c = (−0.004, 0.038, 0.999). Stresses are in GPa, and positive in tension.

| Strain | xx | yy | zz | yz | xz | xy | Energy (meV/atom) | Largest shift (Å) |
| --- | --- | --- | --- | --- | --- | --- | --- | --- |
| +xx | 0.072 | 0.027 | 0.023 | 0.001 | 0.000 | −0.002 | 0.062 | 0.039 |
| −xx | −0.075 | −0.028 | −0.024 | −0.001 | −0.001 | 0.002 | 0.065 | 0.039 |
| +yy | 0.026 | 0.068 | 0.020 | 0.003 | 0.001 | 0.003 | 0.060 | 0.031 |
| −yy | −0.028 | −0.073 | −0.021 | −0.003 | −0.001 | −0.003 | 0.063 | 0.029 |
| +zz | 0.023 | 0.020 | 0.044 | 0.002 | 0.000 | 0.000 | 0.038 | 0.028 |
| −zz | −0.024 | −0.021 | −0.044 | −0.003 | 0.000 | 0.000 | 0.038 | 0.028 |
| +yz | 0.001 | 0.002 | 0.002 | 0.012 | −0.002 | 0.000 | 0.011 | 0.026 |
| −yz | −0.002 | −0.003 | −0.002 | −0.012 | 0.002 | 0.000 | 0.011 | 0.026 |
| +xz | 0.000 | 0.001 | 0.000 | −0.002 | 0.013 | 0.000 | 0.012 | 0.031 |
| −xz | −0.001 | −0.001 | 0.000 | 0.002 | −0.013 | 0.000 | 0.012 | 0.031 |
| +xy | −0.002 | 0.003 | 0.000 | 0.000 | 0.000 | 0.029 | 0.025 | 0.014 |
| −xy | 0.002 | −0.003 | 0.000 | 0.000 | 0.000 | −0.029 | 0.025 | 0.013 |

Each column of the stiffness is the difference between two such stresses over 0.012. So C₁₁ = (0.072 − (−0.075))/0.012 = 12.3 GPa. Making the matrix symmetric and giving it the relaxed structure's symmetry changes no entry by more than 0.1 GPa.

| C (GPa) | xx | yy | zz | yz | xz | xy |
| --- | --- | --- | --- | --- | --- | --- |
| xx | 12.3 | 4.5 | 3.9 | 0.2 | 0.1 | −0.3 |
| yy | 4.5 | 11.8 | 3.4 | 0.4 | 0.1 | 0.5 |
| zz | 3.9 | 3.4 | 7.4 | 0.4 | 0.0 | 0.0 |
| yz | 0.2 | 0.4 | 0.4 | 2.0 | −0.4 | 0.0 |
| xz | 0.1 | 0.1 | 0.0 | −0.4 | 2.2 | 0.0 |
| xy | −0.3 | 0.5 | 0.0 | 0.0 | 0.0 | 4.8 |

Its least eigenvalue is 1.7 GPa, so it resists every strain. Its inverse is the compliance S, and one over the sum of S's upper left nine entries is the static bulk modulus under even pressure, 5.6 GPa.

### Grüneisen parameters

The force constants were calculated again in each of the twelve strained cells. A mode with eigenvector e and angular frequency ω then has γᵢ = −⟨e|∂D/∂εᵢ|e⟩/(2ω²) = −∂ln ω/∂εᵢ, where D is the dynamical matrix, and its volume parameter is the mean of γ along x, y and z. The optical modes at Γ are these. Modes within 0.005 THz share their mean. No separate long-range electric term is added to the phonons, so the splitting of longitudinal from transverse optical modes is missing at Γ and rough near it.

| Mode | THz | Mostly | γ xx | γ yy | γ zz | γ volume |
| --- | --- | --- | --- | --- | --- | --- |
| 4 | 0.31 | Rb 74% | 0.62 | 0.33 | −0.61 | 0.12 |
| 5 | 0.39 | Rb 83% | 0.30 | 0.33 | 1.59 | 0.74 |
| 6 | 0.43 | Cs 54% | 0.74 | 2.36 | −0.36 | 0.91 |
| 7 | 0.50 | Cs 57% | 0.71 | −0.07 | 1.43 | 0.69 |
| 8 | 0.54 | Rb 48% | 0.37 | 1.35 | −0.54 | 0.39 |
| 9 | 0.63 | Rb 45% | 1.73 | 2.09 | 0.18 | 1.34 |
| 10 | 0.65 | Rb 47% | 1.28 | 1.56 | −0.08 | 0.92 |
| 11 | 0.72 | Cs 43% | 4.30 | 1.91 | −0.72 | 1.83 |
| 12 | 0.74 | Rb 52% | 1.61 | 1.22 | 1.66 | 1.49 |
| 13 | 0.76 | Rb 81% | 1.33 | 0.77 | 1.78 | 1.29 |
| 14 | 0.79 | Rb 66% | 2.33 | 2.34 | −0.84 | 1.28 |
| 15 | 0.81 | Rb 38% | 1.12 | 1.74 | 0.21 | 1.02 |
| 16 | 0.82 | Rb 65% | 1.62 | 1.84 | 1.24 | 1.57 |
| 17 | 0.87 | Cs 47% | 1.06 | 1.78 | 0.13 | 0.99 |
| 18 | 0.89 | Rb 47% | 0.86 | 0.46 | 0.96 | 0.76 |
| 19 | 0.92 | Cs 53% | 1.80 | 2.46 | 0.10 | 1.45 |
| 20 | 0.95 | Rb 38% | 1.10 | 1.22 | 0.67 | 0.99 |
| 21 | 0.98 | Rb 59% | 2.10 | 1.96 | 0.37 | 1.48 |
| 22 | 1.02 | Cs 50% | 2.21 | 1.37 | 1.15 | 1.58 |
| 23 | 1.05 | Cs 42% | 1.78 | 1.24 | 1.00 | 1.34 |
| 24 | 1.06 | Rb 68% | 1.98 | 1.44 | 1.23 | 1.55 |
| 25 | 1.10 | Cs 42% | 1.33 | 2.04 | 1.04 | 1.47 |
| 26 | 1.11 | Rb 55% | 0.99 | 1.65 | 1.27 | 1.30 |
| 27 | 1.15 | Rb 39% | 1.94 | 2.03 | 1.10 | 1.69 |
| 28 | 1.15 | Cs 54% | 1.76 | 2.10 | 0.93 | 1.60 |
| 29 | 1.18 | Cs 44% | 1.22 | 2.36 | 0.46 | 1.35 |
| 30 | 1.21 | Rb 44% | 1.14 | 2.00 | 0.63 | 1.26 |
| 31 | 1.23 | Tl 34% | 1.45 | 1.21 | 0.75 | 1.14 |
| 32 | 1.24 | Rb 34% | 1.57 | 1.47 | 0.37 | 1.14 |
| 33 | 1.27 | Tl 67% | 1.08 | 1.63 | 0.33 | 1.02 |
| 34 | 1.28 | Tl 57% | 1.45 | 1.62 | 0.46 | 1.18 |
| 35 | 1.30 | Cs 29% | 2.16 | 1.53 | 0.47 | 1.39 |
| 36 | 1.33 | Cs 38% | 2.02 | 2.37 | 0.84 | 1.74 |
| 37 | 1.34 | Rb 61% | 1.21 | 1.14 | 0.63 | 0.99 |
| 38 | 1.40 | Rb 42% | 1.29 | 0.69 | 0.47 | 0.81 |
| 39 | 1.41 | Cs 39% | 1.81 | 1.86 | 0.96 | 1.55 |
| 40 | 1.44 | Cs 39% | 1.88 | 1.83 | −0.04 | 1.23 |
| 41 | 1.46 | Rb 54% | 1.39 | 1.19 | 1.07 | 1.22 |
| 42 | 1.48 | Cs 39% | 1.19 | 0.76 | 0.84 | 0.93 |
| 43 | 1.48 | Tl 35% | 1.22 | 1.31 | 0.89 | 1.14 |
| 44 | 1.52 | Rb 51% | 1.13 | 1.48 | 1.01 | 1.21 |
| 45 | 1.54 | Rb 47% | 1.44 | 1.69 | 1.30 | 1.48 |
| 46 | 1.55 | Rb 52% | 1.41 | 1.48 | 1.00 | 1.29 |
| 47 | 1.57 | Cs 66% | 1.27 | 1.39 | 0.66 | 1.11 |
| 48 | 1.60 | Cs 44% | 0.80 | 1.17 | 0.79 | 0.92 |
| 49 | 1.63 | Tl 33% | 1.15 | 1.14 | 1.01 | 1.10 |
| 50 | 1.65 | Tl 30% | 1.50 | 1.34 | 0.48 | 1.11 |
| 51 | 1.67 | Rb 40% | 2.14 | 1.44 | 1.30 | 1.62 |
| 52 | 1.70 | Cs 43% | 0.99 | 0.83 | 0.80 | 0.87 |
| 53 | 1.74 | Cs 56% | 1.09 | 0.82 | 0.52 | 0.81 |
| 54 | 1.77 | Tl 52% | 0.72 | 1.00 | 0.56 | 0.76 |
| 55 | 1.78 | Cs 62% | 1.19 | 1.03 | 0.75 | 0.99 |
| 56 | 1.82 | Cs 36% | 1.52 | 0.57 | 0.44 | 0.84 |
| 57 | 1.85 | Tl 44% | 0.57 | 0.95 | 0.40 | 0.64 |
| 58 | 1.88 | Tl 72% | 0.96 | 0.31 | 0.23 | 0.50 |
| 59 | 1.97 | K 42% | 1.03 | 1.41 | 0.70 | 1.05 |
| 60 | 2.02 | Tl 50% | 0.66 | 0.67 | 0.45 | 0.60 |
| 61 | 2.04 | Tl 47% | 0.59 | 0.86 | 0.94 | 0.80 |
| 62 | 2.10 | Cs 39% | 1.28 | 1.63 | 0.50 | 1.14 |
| 63 | 2.18 | K 39% | 0.87 | 0.97 | 0.33 | 0.72 |
| 64 | 2.21 | Tl 58% | 1.11 | 0.57 | 0.61 | 0.76 |
| 65 | 2.24 | K 50% | 0.61 | 1.67 | 0.51 | 0.93 |
| 66 | 2.30 | K 44% | 1.12 | 1.13 | 0.48 | 0.91 |
| 67 | 2.35 | K 46% | 0.22 | 1.22 | −0.44 | 0.33 |
| 68 | 2.43 | K 48% | 0.61 | 1.47 | 0.17 | 0.75 |
| 69 | 2.45 | K 45% | −0.25 | 1.27 | 0.55 | 0.52 |
| 70 | 2.48 | K 74% | 1.24 | 0.42 | 1.44 | 1.03 |
| 71 | 2.58 | K 55% | 0.56 | 1.01 | 0.64 | 0.74 |
| 72 | 2.64 | K 63% | 0.59 | 0.47 | 1.03 | 0.70 |
| 73 | 2.67 | K 49% | 0.98 | 1.73 | 0.63 | 1.11 |
| 74 | 2.77 | K 48% | 1.11 | 0.83 | 0.69 | 0.88 |
| 75 | 2.81 | Tl 58% | 1.33 | 0.53 | 0.47 | 0.77 |
| 76 | 2.89 | K 49% | 1.55 | 0.61 | 0.65 | 0.94 |
| 77 | 2.94 | Tl 49% | 1.10 | 0.81 | 0.40 | 0.77 |
| 78 | 3.01 | Tl 48% | 0.56 | 1.14 | 0.40 | 0.70 |
| 79 | 3.15 | K 72% | 1.61 | 0.87 | 0.49 | 0.99 |
| 80 | 3.15 | K 44% | 1.55 | 0.34 | 1.07 | 0.99 |
| 81 | 3.18 | K 55% | 1.06 | 0.87 | 0.55 | 0.83 |
| 82 | 3.36 | K 87% | 1.43 | 1.35 | 0.40 | 1.06 |
| 83 | 3.52 | N 80% | −1.25 | −1.06 | 0.96 | −0.45 |
| 84 | 3.56 | K 87% | 0.86 | 2.01 | 0.21 | 1.03 |
| 85 | 3.69 | K 45% | 0.38 | 0.24 | 0.90 | 0.51 |
| 86 | 3.96 | N 85% | 2.31 | 2.78 | 1.06 | 2.05 |
| 87 | 4.08 | N 76% | 1.02 | 0.84 | 1.36 | 1.07 |
| 88 | 4.15 | N 92% | 0.70 | 0.45 | 1.63 | 0.93 |
| 89 | 4.22 | N 76% | 0.30 | 0.52 | 1.00 | 0.61 |
| 90 | 4.37 | N 85% | 0.77 | 0.54 | 1.18 | 0.83 |
| 91 | 4.47 | N 92% | 0.60 | 1.19 | 0.84 | 0.88 |
| 92 | 4.58 | N 90% | 1.15 | 0.48 | 0.94 | 0.86 |
| 93 | 4.85 | N 67% | 1.44 | 0.90 | 0.82 | 1.05 |
| 94 | 5.02 | N 86% | 0.54 | 0.88 | 0.51 | 0.64 |
| 95 | 5.05 | N 90% | 1.77 | 1.62 | 0.38 | 1.26 |
| 96 | 5.13 | N 88% | 0.72 | 1.21 | 0.57 | 0.84 |
| 97 | 5.45 | N 94% | 2.10 | 1.18 | 0.31 | 1.20 |
| 98 | 5.53 | N 97% | 2.02 | 0.80 | 0.73 | 1.18 |
| 99 | 6.78 | N 99% | 0.20 | −0.10 | 0.72 | 0.27 |
| 100 | 7.28 | N 99% | 1.40 | 0.86 | 0.13 | 0.79 |
| 101 | 7.68 | N 99% | 1.65 | 1.13 | 0.21 | 1.00 |
| 102 | 18.95 | N 100% | −0.01 | −0.07 | 0.04 | −0.01 |
| 103 | 19.20 | N 100% | 0.00 | 0.01 | −0.02 | 0.00 |
| 104 | 39.81 | N 100% | −0.01 | 0.06 | 0.02 | 0.02 |
| 105 | 50.67 | N 100% | −0.13 | −0.57 | −0.15 | −0.28 |
| 106 | 52.82 | N 100% | −0.22 | −0.15 | −0.09 | −0.15 |
| 107 | 53.80 | N 100% | −0.09 | 0.00 | −0.06 | −0.05 |
| 108 | 62.04 | N 100% | 0.03 | 0.08 | 0.02 | 0.04 |

Over the whole mesh, with the branches numbered by frequency at each wave vector:

| Branch | Range (THz) | Mean γ | Its standard deviation | Heat capacity at 300 K (k) | Mostly |
| --- | --- | --- | --- | --- | --- |
| 1 | 0.07 to 0.42 | −0.59 | 1.16 | 0.983 | Rb 43% |
| 2 | 0.08 to 0.48 | 0.56 | 0.77 | 0.991 | Rb 38% |
| 3 | 0.13 to 0.53 | 0.73 | 0.71 | 1.000 | Tl 36% |
| 4 | 0.29 to 0.57 | 0.78 | 0.55 | 1.000 | Rb 37% |
| 5 | 0.33 to 0.61 | 1.17 | 0.54 | 0.999 | Rb 38% |
| 6 | 0.45 to 0.64 | 0.96 | 0.37 | 0.999 | Rb 46% |
| 7 | 0.49 to 0.68 | 0.99 | 0.38 | 0.999 | Rb 45% |
| 8 | 0.55 to 0.71 | 0.97 | 0.34 | 0.999 | Rb 46% |
| 9 | 0.61 to 0.73 | 1.08 | 0.32 | 0.999 | Rb 42% |
| 10 | 0.64 to 0.75 | 1.12 | 0.28 | 0.999 | Rb 45% |
| 11 | 0.66 to 0.78 | 1.32 | 0.32 | 0.999 | Rb 45% |
| 12 | 0.71 to 0.80 | 1.19 | 0.31 | 0.999 | Rb 44% |
| 13 | 0.73 to 0.82 | 1.22 | 0.29 | 0.999 | Rb 41% |
| 14 | 0.75 to 0.85 | 1.14 | 0.27 | 0.999 | Rb 40% |
| 15 | 0.79 to 0.88 | 1.13 | 0.23 | 0.999 | Rb 43% |
| 16 | 0.83 to 0.89 | 1.16 | 0.23 | 0.998 | Rb 40% |
| 17 | 0.86 to 0.91 | 1.21 | 0.24 | 0.998 | Rb 37% |
| 18 | 0.89 to 0.93 | 1.18 | 0.26 | 0.998 | Rb 43% |
| 19 | 0.91 to 0.96 | 1.26 | 0.23 | 0.998 | Rb 44% |
| 20 | 0.93 to 0.98 | 1.23 | 0.19 | 0.998 | Rb 46% |
| 21 | 0.95 to 1.02 | 1.32 | 0.17 | 0.998 | Rb 44% |
| 22 | 0.98 to 1.04 | 1.35 | 0.20 | 0.998 | Rb 44% |
| 23 | 0.99 to 1.06 | 1.38 | 0.18 | 0.998 | Cs 41% |
| 24 | 1.01 to 1.09 | 1.39 | 0.19 | 0.998 | Cs 44% |
| 25 | 1.06 to 1.11 | 1.39 | 0.17 | 0.998 | Rb 43% |
| 26 | 1.07 to 1.13 | 1.30 | 0.18 | 0.997 | Rb 40% |
| 27 | 1.09 to 1.17 | 1.30 | 0.23 | 0.997 | Rb 39% |
| 28 | 1.11 to 1.18 | 1.24 | 0.20 | 0.997 | Rb 40% |
| 29 | 1.13 to 1.21 | 1.23 | 0.19 | 0.997 | Rb 37% |
| 30 | 1.15 to 1.22 | 1.22 | 0.18 | 0.997 | Rb 37% |
| 31 | 1.18 to 1.24 | 1.19 | 0.15 | 0.997 | Rb 33% |
| 32 | 1.20 to 1.26 | 1.14 | 0.19 | 0.997 | Rb 33% |
| 33 | 1.22 to 1.27 | 1.13 | 0.16 | 0.997 | Tl 32% |
| 34 | 1.24 to 1.29 | 1.14 | 0.15 | 0.997 | Rb 31% |
| 35 | 1.25 to 1.31 | 1.21 | 0.18 | 0.996 | Rb 33% |
| 36 | 1.29 to 1.33 | 1.19 | 0.17 | 0.996 | Rb 35% |
| 37 | 1.31 to 1.36 | 1.22 | 0.17 | 0.996 | Rb 38% |
| 38 | 1.32 to 1.40 | 1.29 | 0.19 | 0.996 | Rb 38% |
| 39 | 1.35 to 1.41 | 1.26 | 0.17 | 0.996 | Rb 40% |
| 40 | 1.36 to 1.44 | 1.29 | 0.20 | 0.996 | Rb 38% |
| 41 | 1.40 to 1.47 | 1.35 | 0.21 | 0.996 | Rb 44% |
| 42 | 1.41 to 1.48 | 1.25 | 0.18 | 0.996 | Rb 39% |
| 43 | 1.42 to 1.50 | 1.27 | 0.20 | 0.995 | Rb 40% |
| 44 | 1.45 to 1.52 | 1.24 | 0.17 | 0.995 | Rb 45% |
| 45 | 1.48 to 1.54 | 1.23 | 0.16 | 0.995 | Rb 41% |
| 46 | 1.51 to 1.56 | 1.13 | 0.15 | 0.995 | Cs 32% |
| 47 | 1.54 to 1.58 | 1.05 | 0.12 | 0.995 | Cs 37% |
| 48 | 1.58 to 1.61 | 1.01 | 0.12 | 0.995 | Cs 33% |
| 49 | 1.59 to 1.64 | 1.04 | 0.12 | 0.994 | Cs 31% |
| 50 | 1.62 to 1.67 | 0.98 | 0.14 | 0.994 | Cs 34% |
| 51 | 1.66 to 1.69 | 1.03 | 0.20 | 0.994 | Tl 34% |
| 52 | 1.69 to 1.73 | 1.04 | 0.13 | 0.994 | Cs 35% |
| 53 | 1.71 to 1.76 | 0.98 | 0.17 | 0.994 | Cs 32% |
| 54 | 1.75 to 1.80 | 0.84 | 0.09 | 0.993 | Cs 37% |
| 55 | 1.77 to 1.83 | 0.87 | 0.11 | 0.993 | Cs 42% |
| 56 | 1.81 to 1.86 | 0.78 | 0.11 | 0.993 | Cs 36% |
| 57 | 1.85 to 1.91 | 0.74 | 0.13 | 0.993 | Tl 47% |
| 58 | 1.88 to 1.95 | 0.76 | 0.08 | 0.992 | Tl 49% |
| 59 | 1.92 to 1.99 | 0.85 | 0.14 | 0.992 | Tl 40% |
| 60 | 1.95 to 2.02 | 0.79 | 0.09 | 0.992 | Tl 41% |
| 61 | 2.02 to 2.06 | 0.75 | 0.07 | 0.991 | Tl 45% |
| 62 | 2.05 to 2.11 | 0.83 | 0.10 | 0.991 | Tl 35% |
| 63 | 2.09 to 2.18 | 0.86 | 0.07 | 0.990 | K 33% |
| 64 | 2.14 to 2.22 | 0.81 | 0.08 | 0.990 | Tl 38% |
| 65 | 2.22 to 2.26 | 0.80 | 0.10 | 0.989 | K 39% |
| 66 | 2.26 to 2.31 | 0.86 | 0.11 | 0.989 | K 49% |
| 67 | 2.31 to 2.37 | 0.78 | 0.17 | 0.988 | K 42% |
| 68 | 2.38 to 2.43 | 0.83 | 0.12 | 0.988 | K 60% |
| 69 | 2.42 to 2.54 | 0.71 | 0.12 | 0.987 | K 57% |
| 70 | 2.48 to 2.56 | 0.88 | 0.11 | 0.987 | K 58% |
| 71 | 2.56 to 2.64 | 0.77 | 0.10 | 0.986 | K 58% |
| 72 | 2.62 to 2.68 | 0.67 | 0.07 | 0.985 | K 42% |
| 73 | 2.64 to 2.72 | 0.84 | 0.12 | 0.985 | K 47% |
| 74 | 2.71 to 2.77 | 0.94 | 0.10 | 0.984 | K 50% |
| 75 | 2.74 to 2.81 | 0.87 | 0.13 | 0.984 | K 44% |
| 76 | 2.84 to 2.89 | 0.79 | 0.06 | 0.983 | K 62% |
| 77 | 2.89 to 2.94 | 0.81 | 0.07 | 0.982 | K 41% |
| 78 | 2.97 to 3.04 | 0.74 | 0.06 | 0.981 | Tl 44% |
| 79 | 3.12 to 3.15 | 1.09 | 0.05 | 0.979 | K 76% |
| 80 | 3.15 to 3.23 | 0.77 | 0.13 | 0.979 | K 52% |
| 81 | 3.19 to 3.33 | 0.73 | 0.13 | 0.978 | N 44% |
| 82 | 3.35 to 3.40 | 0.96 | 0.12 | 0.976 | K 77% |
| 83 | 3.41 to 3.53 | 0.14 | 0.35 | 0.974 | N 60% |
| 84 | 3.55 to 3.59 | 0.69 | 0.33 | 0.973 | K 67% |
| 85 | 3.56 to 3.69 | 0.35 | 0.23 | 0.973 | K 46% |
| 86 | 3.90 to 3.96 | 1.83 | 0.14 | 0.968 | N 84% |
| 87 | 4.05 to 4.09 | 1.12 | 0.09 | 0.965 | N 71% |
| 88 | 4.14 to 4.20 | 0.94 | 0.05 | 0.964 | N 88% |
| 89 | 4.18 to 4.25 | 0.74 | 0.09 | 0.963 | N 83% |
| 90 | 4.37 to 4.44 | 0.80 | 0.08 | 0.960 | N 86% |
| 91 | 4.47 to 4.50 | 1.02 | 0.09 | 0.958 | N 93% |
| 92 | 4.56 to 4.58 | 0.77 | 0.05 | 0.957 | N 89% |
| 93 | 4.84 to 4.89 | 1.03 | 0.02 | 0.951 | N 67% |
| 94 | 5.01 to 5.04 | 0.67 | 0.03 | 0.948 | N 84% |
| 95 | 5.04 to 5.12 | 1.08 | 0.13 | 0.947 | N 88% |
| 96 | 5.13 to 5.25 | 1.01 | 0.13 | 0.945 | N 92% |
| 97 | 5.31 to 5.51 | 1.22 | 0.03 | 0.940 | N 93% |
| 98 | 5.52 to 5.56 | 1.19 | 0.04 | 0.937 | N 97% |
| 99 | 6.77 to 6.79 | 0.29 | 0.02 | 0.908 | N 99% |
| 100 | 7.28 to 7.29 | 0.82 | 0.01 | 0.894 | N 99% |
| 101 | 7.67 to 7.71 | 1.01 | 0.01 | 0.883 | N 99% |
| 102 | 18.94 to 18.95 | −0.01 | 0.00 | 0.490 | N 100% |
| 103 | 19.20 to 19.20 | 0.00 | 0.00 | 0.481 | N 100% |
| 104 | 39.81 to 39.81 | 0.02 | 0.00 | 0.070 | N 100% |
| 105 | 50.67 to 50.73 | −0.28 | 0.00 | 0.020 | N 100% |
| 106 | 52.76 to 52.82 | −0.16 | 0.00 | 0.015 | N 100% |
| 107 | 53.77 to 53.83 | −0.06 | 0.00 | 0.014 | N 100% |
| 108 | 62.04 to 62.05 | 0.04 | 0.00 | 0.005 | N 100% |

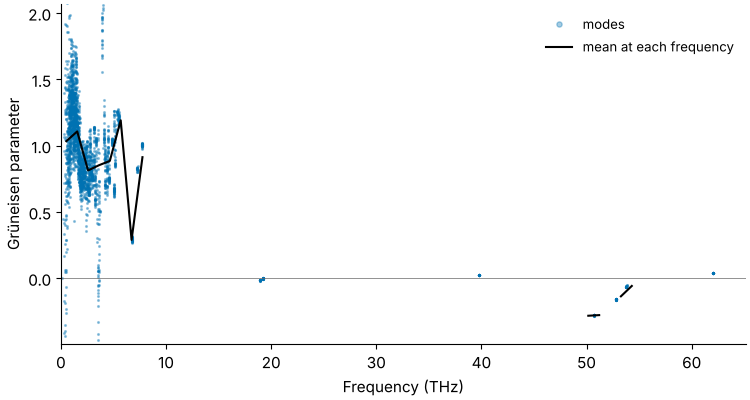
The volume Grüneisen parameters of 2,500 modes of S354 picked at random from the mesh, of which 15 lie outside the plot. A positive one softens as the crystal swells. Modes with a negative one hold 2.5% of the heat capacity at 300 K.

### Expansion to first order

Warming at a fixed cell builds up a thermal pressure, positive in compression, whose slope with temperature is Σ c·γᵢ/V over the modes, where c is a mode's heat capacity. Letting the cell yield turns that into α = S·Σ c·γ/V. At 300 K, Cv = 2.7928 k per atom and V = 45.565 Å³ per atom, so Cv/V = 0.8462 MPa/K.

| Direction | γ, weighted by heat capacity | Thermal pressure's slope (MPa/K) | α (10⁻⁶/K) |
| --- | --- | --- | --- |
| xx | 1.097 | 0.928 | 45.58 |
| yy | 1.255 | 1.062 | 70.10 |
| zz | 0.592 | 0.501 | 11.42 |
| yz | 0.039 | 0.033 | −4.03 |
| xz | 0.036 | 0.030 | 6.49 |
| xy | −0.062 | −0.052 | −15.07 |

The first three add up to a volume coefficient of 127.1×10⁻⁶/K, and the shears are engineering strains. The tensor's principal values are 11.1, 43.7, 72.4×10⁻⁶/K. Zero-point motion alone swells the static cell by 0.59% in volume. The heat capacity at constant pressure adds T·V·α·C·α, which is 0.1221 k per atom at 300 K.

| T (K) | γ = αBV/Cv | α along a (10⁻⁶/K) | along b | along c | α volume | Volume over the static one (%) | Cp (J/(K mol of atoms)) |
| --- | --- | --- | --- | --- | --- | --- | --- |
| 30 | 0.881 | 22.41 | 37.34 | −3.03 | 67.43 | 0.679 | 11.859 |
| 40 | 0.877 | 27.71 | 42.98 | −0.02 | 82.26 | 0.755 | 14.569 |
| 50 | 0.872 | 31.43 | 46.84 | 2.46 | 92.59 | 0.843 | 16.507 |
| 75 | 0.865 | 37.17 | 52.63 | 6.45 | 107.78 | 1.095 | 19.447 |
| 100 | 0.861 | 40.29 | 55.69 | 8.47 | 115.43 | 1.375 | 20.999 |
| 125 | 0.859 | 42.11 | 57.44 | 9.54 | 119.68 | 1.670 | 21.921 |
| 150 | 0.856 | 43.25 | 58.52 | 10.17 | 122.23 | 1.972 | 22.532 |
| 200 | 0.853 | 44.51 | 59.69 | 10.83 | 124.99 | 2.591 | 23.315 |
| 250 | 0.849 | 45.14 | 60.28 | 11.15 | 126.34 | 3.220 | 23.834 |
| 300 | 0.846 | 45.50 | 60.61 | 11.32 | 127.10 | 3.854 | 24.236 |
| 350 | 0.843 | 45.71 | 60.80 | 11.43 | 127.55 | 4.490 | 24.581 |
| 400 | 0.840 | 45.85 | 60.92 | 11.50 | 127.84 | 5.129 | 24.895 |

Under 30 K the mesh is too coarse for the few modes that count. By 450 K the strain from warming has passed 1.7% in the mean or 3% in one direction, and a theory of first order gives no value.

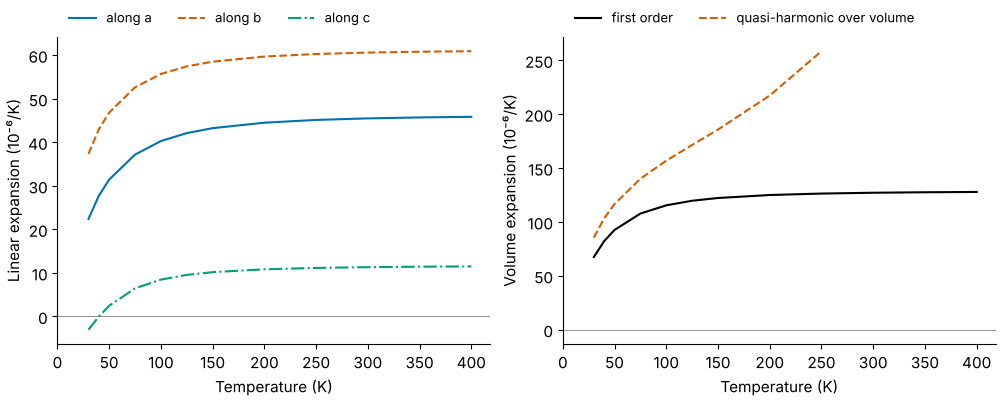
The coefficients of thermal expansion of S354, along the conventional cell's axes to first order (left) and of its volume (right). The first-order curves end before the strain from warming passes 1.7% in the mean or 3% in one direction. The quasi-harmonic curve ends where its least free energy leaves the volumes in the fit, or at 1,000 K.

### The quasi-harmonic approximation over volume

At each of these volumes the cell's shape and the atoms were relaxed in the static potential, and the phonons were calculated again. Energies are in meV per atom, the static one being measured from the static minimum.

| Change (%) | Volume (Å³/atom) | Static energy | Static pressure (GPa) | Lowest mode (THz) | Mean (THz) | Phonons' free energy at 0 K | 300 K | 600 K | 900 K | In the fit |
| --- | --- | --- | --- | --- | --- | --- | --- | --- | --- | --- |
| −3.5 | 43.970 | 1.04 | 0.216 | 0.07 | 4.865 | 30.18 | −72.86 | −264.86 | −495.69 | yes |
| −2.0 | 44.654 | 0.33 | 0.118 | 0.07 | 4.844 | 30.05 | −73.72 | −266.58 | −498.28 | yes |
| −1.0 | 45.109 | 0.08 | 0.057 | 0.07 | 4.828 | 29.95 | −74.40 | −267.95 | −500.33 | yes |
| 0.0 | 45.565 | 0.00 | 0.000 | 0.07 | 4.813 | 29.86 | −75.05 | −269.25 | −502.28 | yes |
| 1.0 | 46.021 | 0.08 | −0.055 | 0.07 | 4.798 | 29.76 | −75.64 | −270.41 | −504.03 | yes |
| 2.0 | 46.476 | 0.31 | −0.109 | 0.07 | 4.781 | 29.66 | −76.37 | −271.87 | −506.22 | yes |
| 3.5 | 47.160 | 0.94 | −0.181 | 0.06 | 4.757 | 29.51 | −77.57 | −274.26 | −509.81 | yes |
| 5.0 | 47.843 | 1.85 | −0.244 | 0.06 | 4.736 | 29.38 | −78.71 | −276.54 | −513.23 | yes |
| 7.0 | 48.755 | 3.44 | −0.315 | 0.06 | 4.713 | 29.24 | −79.86 | −278.86 | −516.70 | no |
| 9.5 | 49.894 | 5.94 | −0.380 | 0.11i | 4.680 | 29.03 | −81.77 | −282.47 | −521.94 | no |

Modes that are imaginary or under 0.1 THz are left out of the sums, and take their entropy with them. So the fit uses the longest run of volumes round the static one in which a real lowest mode keeps a third of its frequency, the share that is left out changes by under 0.05%, the cell relaxed, and the results lie on smooth curves.

The static energy is fitted by a third-order Birch–Murnaghan curve, which gives the calculated pressures within 0.01 GPa, and the phonons' free energy by a parabola, which misses it at 300 K by at most 0.056 meV per atom. Their sum F is least at the equilibrium volume. There B = V·∂²F/∂V², α = (∂s/∂V)/B with s the entropy, and Cp = Cv + T·V·B·α².

| T (K) | Volume (Å³/atom) | B (GPa) | α volume (10⁻⁶/K) | The same to first order | Cp (J/(K mol of atoms)) |
| --- | --- | --- | --- | --- | --- |
| 0 | 45.8322 | 5.5 | 0.0 | 0.0 | 0.000 |
| 50 | 45.9822 | 5.3 | 116.7 | 92.6 | 16.571 |
| 75 | 46.1313 | 5.1 | 140.1 | 107.8 | 19.524 |
| 100 | 46.3027 | 4.9 | 156.9 | 115.4 | 21.104 |
| 125 | 46.4935 | 4.7 | 171.5 | 119.7 | 22.075 |
| 150 | 46.7016 | 4.5 | 185.7 | 122.2 | 22.758 |
| 200 | 47.1732 | 4.1 | 217.4 | 125.0 | 23.792 |
| 250 | 47.7348 | 3.6 | 258.5 | 126.3 | 24.771 |

By 300 K the least free energy has left the volumes in the fit, and no value is given.

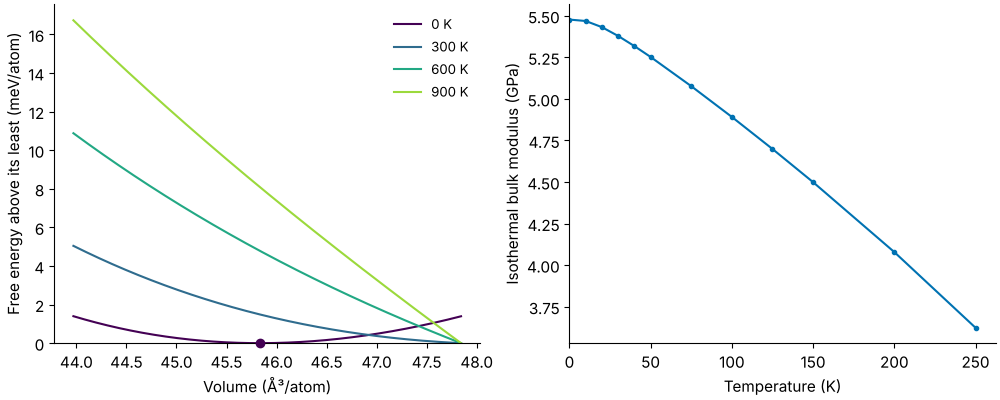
The fitted quasi-harmonic free energy of S354 against volume, each curve measured from its own lowest value, with a dot on each minimum that lies inside the range (left). The bulk modulus is the curvature at the minimum (right).

### Error bars

The first-order calculation was repeated with a supercell of 432 atoms, a mesh of 8×8×2 and strains of ±1.0%. Its lowest mode is 0.12 THz. At 300 K the two runs give the following.

| Run | α along a (10⁻⁶/K) | along b | along c | α volume | γ = αBV/Cv | Static B (GPa) | Cp (J/(K mol of atoms)) | Entropy (J/(K mol of atoms)) |
| --- | --- | --- | --- | --- | --- | --- | --- | --- |
| Main | 45.50 | 60.61 | 11.32 | 127.10 | 0.85 | 5.63 | 24.24 | 53.39 |
| Repeated | 46.73 | 53.19 | 30.19 | 136.99 | 0.91 | 5.65 | 24.28 | 53.41 |

The route over volume ends at 250 K, so the two theories' difference there is carried to 300 K in proportion to the temperature.

The potential was tested against r²SCAN+rVV10 in a cell of 36 atoms of S354, at rest and with every atom moved at random by about 0.06 Å along each axis, one way and then the opposite way. The part of the forces that changes sign is harmonic, and the part that keeps its sign is anharmonic.

| Part | DFT's rms force (eV/Å) | The potential's over DFT's, by least squares | Rms miss |
| --- | --- | --- | --- |
| Harmonic | 1.2259 | 0.98 | 6% |
| Anharmonic | 0.3732 | 1.06 | 12% |

Scaling each set of constants to match DFT gives a further row. The expansion goes as the cubic constants over the square of the harmonic ones, γ as their plain ratio, B as the harmonic ones, and the entropy as −1.5R times their logarithm.

| Value | Source | Arithmetic | Change |
| --- | --- | --- | --- |
| Volume expansion, first order (10⁻⁶/K) | supercell, mesh and strain | 136.99 − 127.10 | 9.89 |
| Volume expansion, first order (10⁻⁶/K) | the two theories | (258.49 − 126.34) × 300/250 | 158.58 |
| Volume expansion, first order (10⁻⁶/K) | the potential against DFT | 127.10 × (0.98²/1.06 − 1) | −11.94 |
| Grüneisen parameter, αBV/Cv | supercell, mesh and strain | 0.91 − 0.85 | 0.06 |
| Grüneisen parameter, αBV/Cv | the two theories | 158.58 × 0.0067, which is BV/Cv in 10⁶ K | 1.06 |
| Grüneisen parameter, αBV/Cv | the potential against DFT | 0.85 × (0.98/1.06 − 1) | −0.06 |
| Cp (J/(K mol of atoms)) | supercell, mesh and strain | 24.28 − 24.24 | 0.04 |
| Cp (J/(K mol of atoms)) | the expansion's bar | 2 × 159.34/127.10 × 1.02, which is Cp − Cv | 2.56 |
| Vibrational entropy (J/(K mol of atoms)) | supercell, mesh and strain | 53.41 − 53.39 | 0.02 |
| Vibrational entropy (J/(K mol of atoms)) | the potential against DFT | 1.5R × ln 0.98 | −0.25 |
| Static bulk modulus (GPa) | supercell, mesh and strain | 5.65 − 5.63 | 0.02 |
| Static bulk modulus (GPa) | the potential against DFT | 5.63 × (1/0.98 − 1) | 0.11 |

A value's bar is the root of the sum of the squares of its changes, and at least one in the last place that is printed.

## The polymorph's values

| At 300 K | Value | Error bar | The bar covers |
| --- | --- | --- | --- |
| Volume expansion, first order (10⁻⁶/K) | 127.1 | ±159.3 | supercell, mesh and strain; the two theories; the potential against DFT |
| Grüneisen parameter, αBV/Cv | 0.85 | ±1.06 | supercell, mesh and strain; the two theories; the potential against DFT |
| Cp (J/(K mol of atoms)) | 24.24 | ±2.56 | supercell, mesh and strain; the expansion's bar |
| Vibrational entropy (J/(K mol of atoms)) | 53.39 | ±0.25 | supercell, mesh and strain; the potential against DFT |
| Static bulk modulus (GPa) | 5.6 | ±0.1 | supercell, mesh and strain; the potential against DFT |
| Cp (J/(g K)) | 0.263 | ±0.028 | supercell, mesh and strain; the expansion's bar |
| Debye temperature of the hot limit, from the mean square frequency (K) | 734 | not calculated | nothing |

The linear expansion of S354 at 300 K, to first order and in 10⁻⁶/K, is:

| Run | Along a | Along b | Along c | Least principal value | Middle | Greatest |
| --- | --- | --- | --- | --- | --- | --- |
| Main | 45.5 | 60.6 | 11.3 | 11.1 | 43.7 | 72.4 |
| Repeated with other settings | 46.7 | 53.2 | 30.2 | 21.5 | 52.5 | 63.0 |

As a test, six supercells were drawn from the harmonic phonons' own distribution of displacements, with zero-point motion. This is the rms force that the harmonic constants miss in them, as a share of the whole, at the first of 100, 300 and 600 K where it passes 40%. The test's supercell is smaller than the phonons', and has harmonic constants of its own. A large share need not shift an element's mean frequency much.

| T (K) | All atoms of S354 | N | K | Rb | Cs | Tl |
| --- | --- | --- | --- | --- | --- | --- |
| 100 | 58% | 59% | 26% | 26% | 37% | 22% |

No bar covers anharmonicity beyond the quasi-harmonic level or the functional's error. The test against DFT enters only as overall ratios of the forces in a fixed cell, and strains nothing, so the potential's error can be far over these bars, most of all in the bulk modulus. For these phonons DFT's structure of S354 was relaxed afresh in the learned potential, which changed it by −2.0% in volume and up to 0.59 Å in an atom's place. The phonons are those of the result, which can differ from the search's structure too. In S354 58% of the rms force at 100 K isn't harmonic, so its values at that temperature and above are rough. No separate long-range electric term is added to the phonons, so the splitting of longitudinal from transverse optical modes is missing at Γ and rough near it. Values above room temperature assume that the phase survives. The electrons' heat capacity is left out.
